# Thermal expansion and heat capacity: Sr2SnB12O21, polymorph F1

The nominal charges in Sr2SnB12O21 are Sr +2, Sn +2, B +3 and O -2.

The phonons here are calculated in the learned interatomic potential that was used for the structure search.

A harmonic crystal doesn't expand. A real one does because its frequencies change with strain, so that straining it can lower the phonons' free energy at the cost of some elastic energy. Two routes are taken. The first expands to first order about the static structure, which gives every direction. The second finds the least of the free energy over several volumes, which also gives the bulk modulus against temperature, but it keeps the static shape of the cell at each volume. Neither includes the change of frequency that the phonons' own amplitudes bring.

Polymorph F1's values are those of ordering F1-1 (P1, 36 atoms) alone. It stands for 100% of the weight at 300 K, which is its own and that of any other orderings that weren't calculated and are assigned to it. It is periodic, so disorder among the sites isn't included.

## Polymorph F1

The ordering (P1, 36 atoms) was taken from DFT and relaxed again in the learned potential, since phonons need a structure at rest in the forces that are used. Its volume went from 8.418 to 8.355 Å³ per atom, a change of −0.7%, and the furthest that an atom moved within the cell was 0.015 Å. The conventional cell is then a = 6.110, b = 6.167 and c = 8.608 Å, with α = 78.4°, β = 71.4° and γ = 89.1°.

The force constants come from moving each of the 36 atoms of the primitive cell by ±0.02 Å along three axes, in a supercell of 3924 atoms. On a mesh of 8×8×6 wave vectors, which avoids Γ, the frequencies reach 41.34 THz and average 19.57 THz. The lowest is 0.70 THz, so none is imaginary.

The mesh's modes are spread as follows, per atom of the crystal. Each mode is divided among the elements by their shares of its kinetic energy.

| Frequency (THz) | All | B | O | Sr | Sn |
| --- | --- | --- | --- | --- | --- |
| 0.00 to 1.38 | 0.0229 | 0.0003 | 0.0009 | 0.0016 | 0.0200 |
| 1.38 to 2.76 | 0.0247 | 0.0015 | 0.0041 | 0.0070 | 0.0120 |
| 2.76 to 4.13 | 0.1813 | 0.0043 | 0.0159 | 0.1164 | 0.0446 |
| 4.13 to 5.51 | 0.0922 | 0.0098 | 0.0483 | 0.0306 | 0.0034 |
| 5.51 to 6.89 | 0.1192 | 0.0161 | 0.0964 | 0.0054 | 0.0013 |
| 6.89 to 8.27 | 0.1156 | 0.0141 | 0.0986 | 0.0023 | 0.0006 |
| 8.27 to 9.65 | 0.1092 | 0.0156 | 0.0918 | 0.0014 | 0.0004 |
| 9.65 to 11.02 | 0.1172 | 0.0170 | 0.0995 | 0.0006 | 0.0002 |
| 11.02 to 12.40 | 0.1205 | 0.0183 | 0.1018 | 0.0003 | 0.0001 |
| 12.40 to 13.78 | 0.1020 | 0.0168 | 0.0850 | 0.0002 | 0.0001 |
| 13.78 to 15.16 | 0.1072 | 0.0186 | 0.0885 | 0.0001 | 0.0000 |
| 15.16 to 16.54 | 0.1238 | 0.0242 | 0.0995 | 0.0001 | 0.0000 |
| 16.54 to 17.92 | 0.1134 | 0.0295 | 0.0838 | 0.0001 | 0.0000 |
| 17.92 to 19.29 | 0.1571 | 0.0463 | 0.1107 | 0.0001 | 0.0000 |
| 19.29 to 20.67 | 0.1147 | 0.0448 | 0.0699 | 0.0000 | 0.0000 |
| 20.67 to 22.05 | 0.1361 | 0.0577 | 0.0784 | 0.0000 | 0.0000 |
| 22.05 to 23.43 | 0.0995 | 0.0362 | 0.0633 | 0.0000 | 0.0000 |
| 23.43 to 24.81 | 0.1437 | 0.0443 | 0.0993 | 0.0000 | 0.0000 |
| 24.81 to 26.18 | 0.1075 | 0.0341 | 0.0734 | 0.0000 | 0.0000 |
| 26.18 to 27.56 | 0.0940 | 0.0442 | 0.0497 | 0.0000 | 0.0000 |
| 27.56 to 28.94 | 0.0924 | 0.0483 | 0.0441 | 0.0000 | 0.0000 |
| 28.94 to 30.32 | 0.0839 | 0.0531 | 0.0308 | 0.0000 | 0.0000 |
| 30.32 to 31.70 | 0.1100 | 0.0744 | 0.0356 | 0.0000 | 0.0000 |
| 31.70 to 33.07 | 0.1220 | 0.0809 | 0.0410 | 0.0000 | 0.0000 |
| 33.07 to 34.45 | 0.1084 | 0.0709 | 0.0374 | 0.0000 | 0.0000 |
| 34.45 to 35.83 | 0.1023 | 0.0693 | 0.0329 | 0.0000 | 0.0000 |
| 35.83 to 37.21 | 0.0943 | 0.0574 | 0.0368 | 0.0001 | 0.0000 |
| 37.21 to 38.59 | 0.0626 | 0.0378 | 0.0248 | 0.0000 | 0.0000 |
| 38.59 to 39.97 | 0.0171 | 0.0110 | 0.0060 | 0.0000 | 0.0000 |
| 39.97 to 41.34 | 0.0051 | 0.0033 | 0.0017 | 0.0000 | 0.0000 |

### Heat capacity and entropy

With x = hν/kT, a mode adds k·x²eˣ/(eˣ − 1)² to the heat capacity, k[x/(eˣ − 1) − ln(1 − e⁻ˣ)] to the entropy, and hν/2 + kT ln(1 − e⁻ˣ) to the free energy. These are averaged over the mesh, and given per atom. The mean square frequency is 491.46 THz², which corresponds to a Debye temperature of (h/k)·√(5⟨ν²⟩/3) = 1374 K.

| T (K) | Free energy (meV) | Energy (meV) | Entropy (k) | Cv (k) | Cv (J/(g K)) |
| --- | --- | --- | --- | --- | --- |
| 0 | 121.37 | 121.37 | 0.0000 | 0.0000 | 0.0000 |
| 30 | 121.36 | 121.41 | 0.0220 | 0.0549 | 0.0216 |
| 40 | 121.33 | 121.48 | 0.0440 | 0.1018 | 0.0401 |
| 50 | 121.28 | 121.59 | 0.0724 | 0.1546 | 0.0609 |
| 75 | 121.03 | 122.07 | 0.1612 | 0.2940 | 0.1158 |
| 100 | 120.57 | 122.86 | 0.2652 | 0.4358 | 0.1717 |
| 125 | 119.88 | 123.95 | 0.3778 | 0.5788 | 0.2281 |
| 150 | 118.94 | 125.35 | 0.4960 | 0.7227 | 0.2848 |
| 200 | 116.28 | 129.09 | 0.7432 | 1.0080 | 0.3972 |
| 250 | 112.53 | 134.02 | 0.9976 | 1.2787 | 0.5038 |
| 300 | 107.68 | 140.07 | 1.2528 | 1.5229 | 0.6001 |
| 350 | 101.74 | 147.10 | 1.5039 | 1.7353 | 0.6838 |
| 400 | 94.73 | 154.97 | 1.7477 | 1.9157 | 0.7548 |
| 450 | 86.69 | 163.56 | 1.9824 | 2.0668 | 0.8144 |
| 500 | 77.66 | 172.75 | 2.2068 | 2.1927 | 0.8640 |
| 600 | 56.81 | 192.52 | 2.6247 | 2.3851 | 0.9398 |
| 700 | 32.54 | 213.69 | 3.0031 | 2.5204 | 0.9931 |
| 800 | 5.16 | 235.85 | 3.3463 | 2.6175 | 1.0314 |
| 900 | −25.05 | 258.73 | 3.6590 | 2.6889 | 1.0595 |
| 1000 | −57.83 | 282.14 | 3.9452 | 2.7427 | 1.0807 |

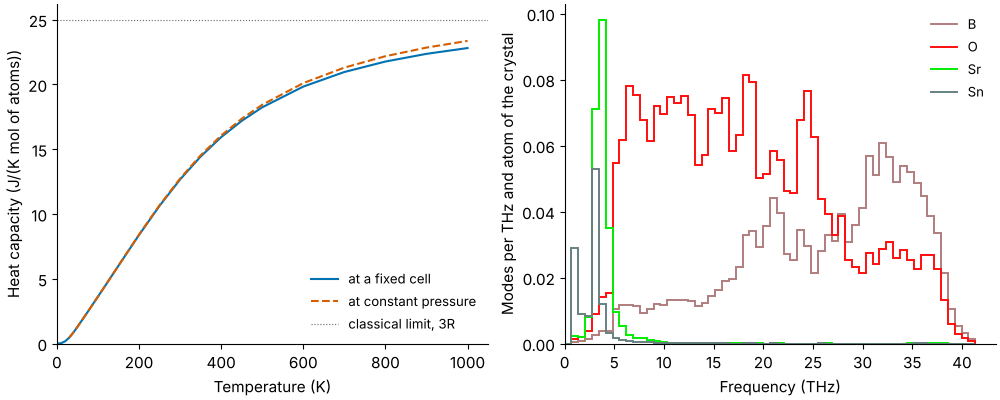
The lattice's heat capacity in F1 (left), and the density of the phonons from which it comes, divided among the elements by their shares of each mode's kinetic energy (right).

### Stiffness

The cell was strained by ±0.6% in each of the six Voigt directions, with shears as engineering strains, and its atoms were relaxed each time. x, y and z are the Cartesian axes in which the conventional cell's unit vectors are a = (1.000, 0.000, 0.000), b = (0.016, 1.000, 0.000), c = (0.319, 0.196, 0.927). Stresses are in GPa, and positive in tension.

| Strain | xx | yy | zz | yz | xz | xy | Energy (meV/atom) | Largest shift (Å) |
| --- | --- | --- | --- | --- | --- | --- | --- | --- |
| +xx | 1.961 | 0.699 | 0.407 | −0.127 | 0.021 | −0.042 | 0.308 | 0.025 |
| −xx | −2.016 | −0.730 | −0.432 | 0.131 | −0.023 | 0.055 | 0.314 | 0.029 |
| +yy | 0.697 | 2.310 | 0.320 | −0.032 | −0.017 | 0.262 | 0.369 | 0.013 |
| −yy | −0.734 | −2.375 | −0.336 | 0.037 | 0.014 | −0.269 | 0.375 | 0.014 |
| +zz | 0.410 | 0.324 | 2.065 | −0.038 | 0.159 | 0.102 | 0.326 | 0.018 |
| −zz | −0.433 | −0.332 | −2.184 | 0.034 | −0.176 | −0.103 | 0.339 | 0.013 |
| +yz | −0.132 | −0.036 | −0.040 | 0.659 | −0.021 | 0.013 | 0.109 | 0.006 |
| −yz | 0.126 | 0.032 | 0.033 | −0.658 | 0.020 | −0.013 | 0.108 | 0.007 |
| +xz | 0.016 | −0.018 | 0.158 | −0.019 | 0.853 | −0.100 | 0.139 | 0.015 |
| −xz | −0.029 | 0.013 | −0.178 | 0.021 | −0.856 | 0.103 | 0.139 | 0.015 |
| +xy | −0.055 | 0.257 | 0.099 | 0.016 | −0.102 | 0.988 | 0.160 | 0.006 |
| −xy | 0.038 | −0.274 | −0.106 | −0.010 | 0.102 | −0.984 | 0.159 | 0.006 |

Each column of the stiffness is the difference between two such stresses over 0.012. So C₁₁ = (1.961 − (−2.016))/0.012 = 331.4 GPa. Making the matrix symmetric and giving it the relaxed structure's symmetry changes no entry by more than 0.2 GPa.

| C (GPa) | xx | yy | zz | yz | xz | xy |
| --- | --- | --- | --- | --- | --- | --- |
| xx | 331.4 | 119.2 | 70.1 | −21.5 | 3.7 | −8.0 |
| yy | 119.2 | 390.5 | 54.7 | −5.7 | −2.6 | 44.3 |
| zz | 70.1 | 54.7 | 354.1 | −6.0 | 28.0 | 17.0 |
| yz | −21.5 | −5.7 | −6.0 | 109.8 | −3.4 | 2.2 |
| xz | 3.7 | −2.6 | 28.0 | −3.4 | 142.4 | −16.9 |
| xy | −8.0 | 44.3 | 17.0 | 2.2 | −16.9 | 164.3 |

Its least eigenvalue is 107.3 GPa, so it resists every strain. Its inverse is the compliance S, and one over the sum of S's upper left nine entries is the static bulk modulus under even pressure, 168.5 GPa.

### Grüneisen parameters

The force constants were calculated again in each of the twelve strained cells. A mode with eigenvector e and angular frequency ω then has γᵢ = −⟨e|∂D/∂εᵢ|e⟩/(2ω²) = −∂ln ω/∂εᵢ, where D is the dynamical matrix, and its volume parameter is the mean of γ along x, y and z. The optical modes at Γ are these. Modes within 0.005 THz share their mean. No separate long-range electric term is added to the phonons, so the splitting of longitudinal from transverse optical modes is missing at Γ and rough near it.

| Mode | THz | Mostly | γ xx | γ yy | γ zz | γ volume |
| --- | --- | --- | --- | --- | --- | --- |
| 4 | 0.88 | Sn 79% | −22.25 | 2.86 | 33.04 | 4.55 |
| 5 | 2.96 | Sn 62% | 1.84 | 2.83 | 1.47 | 2.05 |
| 6 | 3.09 | Sr 92% | 2.45 | 3.65 | 1.08 | 2.40 |
| 7 | 3.41 | Sn 71% | 0.38 | 0.47 | 1.07 | 0.64 |
| 8 | 3.57 | Sr 60% | 2.74 | 3.99 | 2.31 | 3.01 |
| 9 | 3.86 | Sr 93% | 3.74 | 2.12 | 1.67 | 2.51 |
| 10 | 3.99 | Sr 81% | 1.50 | 0.96 | 4.89 | 2.45 |
| 11 | 4.53 | Sr 57% | 2.01 | 1.57 | 2.98 | 2.19 |
| 12 | 4.87 | Sr 55% | 2.40 | 1.17 | 3.61 | 2.39 |
| 13 | 5.39 | O 77% | 0.99 | 0.80 | 1.96 | 1.25 |
| 14 | 5.47 | O 79% | 1.22 | 0.85 | 1.62 | 1.23 |
| 15 | 6.63 | O 88% | 1.43 | 0.72 | 0.41 | 0.85 |
| 16 | 6.69 | O 87% | 1.53 | 0.92 | 0.18 | 0.88 |
| 17 | 7.58 | O 86% | 0.66 | 0.48 | 1.04 | 0.73 |
| 18 | 7.74 | O 85% | 0.73 | 0.38 | 1.01 | 0.70 |
| 19 | 7.92 | O 96% | 1.75 | 0.16 | 1.66 | 1.19 |
| 20 | 8.17 | O 88% | 0.97 | 0.97 | 1.15 | 1.03 |
| 21 | 8.97 | O 84% | 0.70 | 1.11 | 0.48 | 0.77 |
| 22 | 9.11 | O 85% | 0.82 | 0.15 | 1.40 | 0.79 |
| 23 | 9.15 | O 84% | 0.86 | 1.22 | 0.46 | 0.85 |
| 24 | 9.31 | O 84% | 0.72 | 0.21 | 1.50 | 0.81 |
| 25 | 9.63 | O 93% | 0.73 | 0.41 | 0.78 | 0.64 |
| 26 | 10.55 | O 85% | 0.95 | 0.59 | 1.16 | 0.90 |
| 27 | 10.64 | O 87% | 0.65 | 0.44 | 1.31 | 0.80 |
| 28 | 10.75 | O 91% | 0.67 | 0.45 | 0.91 | 0.68 |
| 29 | 11.44 | O 79% | 0.91 | 0.60 | 1.33 | 0.94 |
| 30 | 11.57 | O 79% | 0.87 | 0.43 | 1.30 | 0.86 |
| 31 | 12.28 | O 90% | 0.69 | 0.87 | 1.20 | 0.92 |
| 32 | 12.29 | O 95% | 0.69 | 0.85 | 0.73 | 0.76 |
| 33 | 12.50 | O 90% | 0.74 | 0.70 | 0.97 | 0.80 |
| 34 | 13.12 | O 78% | 0.68 | 0.74 | 0.82 | 0.75 |
| 35 | 13.27 | O 79% | 0.45 | 0.60 | 0.85 | 0.63 |
| 36 | 13.64 | O 78% | 0.90 | 0.52 | 1.00 | 0.81 |
| 37 | 14.27 | O 83% | 1.12 | 0.62 | 0.46 | 0.73 |
| 38 | 14.36 | O 83% | 1.13 | 0.58 | 0.45 | 0.72 |
| 39 | 14.52 | O 88% | 0.64 | 0.63 | 0.94 | 0.74 |
| 40 | 15.09 | O 74% | 0.96 | 0.67 | 0.58 | 0.74 |
| 41 | 15.24 | O 73% | 0.81 | 0.66 | 0.66 | 0.71 |
| 42 | 15.41 | O 94% | 0.57 | 0.63 | 0.64 | 0.61 |
| 43 | 15.78 | O 82% | 0.82 | 0.54 | 0.79 | 0.72 |
| 44 | 15.88 | O 83% | 1.03 | 0.60 | 0.91 | 0.85 |
| 45 | 16.67 | O 60% | 0.71 | 0.55 | 0.66 | 0.64 |
| 46 | 17.36 | O 77% | 0.33 | 0.57 | 0.63 | 0.51 |
| 47 | 17.55 | O 77% | 0.43 | 0.63 | 0.53 | 0.53 |
| 48 | 18.02 | O 75% | 0.42 | 0.48 | 0.59 | 0.50 |
| 49 | 18.07 | O 74% | 0.50 | 0.44 | 0.68 | 0.54 |
| 50 | 18.59 | O 81% | 0.78 | 0.83 | 0.57 | 0.72 |
| 51 | 18.71 | O 63% | 0.79 | 0.84 | 0.71 | 0.78 |
| 52 | 18.87 | O 72% | 0.53 | 0.68 | 0.58 | 0.60 |
| 53 | 18.93 | O 67% | 0.60 | 0.63 | 0.56 | 0.60 |
| 54 | 19.12 | O 63% | 0.68 | 0.86 | 0.97 | 0.84 |
| 55 | 19.27 | O 64% | 0.55 | 0.50 | 0.64 | 0.56 |
| 56 | 19.39 | O 66% | 0.57 | 0.75 | 0.59 | 0.64 |
| 57 | 19.68 | O 67% | 0.60 | 0.41 | 0.50 | 0.51 |
| 58 | 19.87 | O 74% | 0.68 | 0.39 | 0.40 | 0.49 |
| 59 | 20.06 | O 68% | 0.64 | 0.54 | 0.45 | 0.54 |
| 60 | 20.17 | B 63% | 1.25 | 0.63 | 1.32 | 1.07 |
| 61 | 21.19 | O 52% | 1.44 | 0.77 | 1.41 | 1.20 |
| 62 | 21.31 | B 54% | 1.98 | 0.87 | 1.22 | 1.36 |
| 63 | 21.58 | B 53% | 1.62 | 0.76 | 1.20 | 1.19 |
| 64 | 21.79 | O 57% | 1.71 | 0.97 | 1.21 | 1.30 |
| 65 | 22.28 | O 61% | 1.37 | 0.95 | 1.13 | 1.15 |
| 66 | 23.22 | O 63% | 1.72 | 1.02 | 1.63 | 1.46 |
| 67 | 23.38 | O 64% | 0.64 | 0.53 | 1.81 | 0.99 |
| 68 | 23.56 | O 67% | 0.79 | 0.52 | 1.76 | 1.02 |
| 69 | 24.02 | O 73% | 1.54 | 0.54 | 0.68 | 0.92 |
| 70 | 24.22 | O 68% | 1.49 | 0.55 | 0.75 | 0.93 |
| 71 | 24.47 | O 81% | 1.02 | 0.55 | 1.09 | 0.89 |
| 72 | 24.67 | O 60% | 1.67 | 0.97 | 1.31 | 1.32 |
| 73 | 25.02 | O 86% | 1.23 | 0.37 | 0.75 | 0.78 |
| 74 | 25.36 | O 69% | 1.46 | 0.93 | 0.59 | 1.00 |
| 75 | 25.51 | O 71% | 1.22 | 1.05 | 0.60 | 0.96 |
| 76 | 26.09 | O 57% | 0.70 | 0.90 | 1.19 | 0.93 |
| 77 | 26.70 | O 52% | 0.76 | 0.76 | 1.14 | 0.89 |
| 78 | 26.83 | O 55% | 0.69 | 0.89 | 1.21 | 0.93 |
| 79 | 26.94 | O 57% | 0.86 | 0.66 | 0.68 | 0.74 |
| 80 | 27.10 | B 53% | 1.09 | 0.96 | 0.69 | 0.91 |
| 81 | 27.34 | B 50% | 0.93 | 0.94 | 0.77 | 0.88 |
| 82 | 28.12 | B 58% | 0.82 | 1.02 | 0.70 | 0.85 |
| 83 | 28.35 | B 55% | 0.84 | 1.14 | 0.51 | 0.83 |
| 84 | 28.88 | B 66% | 0.73 | 0.98 | 0.57 | 0.76 |
| 85 | 29.73 | B 54% | 0.76 | 1.29 | 0.75 | 0.93 |
| 86 | 30.15 | B 59% | 1.14 | 1.57 | 0.50 | 1.07 |
| 87 | 30.61 | B 65% | 0.73 | 1.45 | 0.60 | 0.93 |
| 88 | 30.84 | B 82% | 0.58 | 1.16 | 0.56 | 0.77 |
| 89 | 31.14 | B 57% | 0.70 | 1.73 | 0.70 | 1.04 |
| 90 | 31.61 | B 74% | 0.57 | 1.15 | 0.64 | 0.79 |
| 91 | 31.90 | B 58% | 0.87 | 1.34 | 0.45 | 0.88 |
| 92 | 32.16 | B 76% | 0.68 | 1.05 | 0.53 | 0.75 |
| 93 | 32.67 | B 57% | 0.83 | 1.20 | 0.32 | 0.78 |
| 94 | 32.70 | B 73% | 0.77 | 1.04 | 0.48 | 0.77 |
| 95 | 33.22 | B 70% | 0.68 | 0.51 | 0.53 | 0.57 |
| 96 | 33.44 | B 63% | 0.88 | 0.90 | 0.17 | 0.65 |
| 97 | 33.74 | B 68% | 0.67 | 1.00 | 0.40 | 0.69 |
| 98 | 33.89 | B 75% | 0.28 | 0.68 | 0.57 | 0.51 |
| 99 | 34.38 | B 67% | 0.68 | 0.89 | 0.36 | 0.64 |
| 100 | 34.54 | B 57% | 0.39 | 0.89 | 0.52 | 0.60 |
| 101 | 35.20 | B 53% | 0.44 | 0.76 | 0.30 | 0.50 |
| 102 | 35.75 | B 66% | 0.47 | 0.68 | 0.45 | 0.53 |
| 103 | 36.11 | B 74% | 0.49 | 0.70 | 0.34 | 0.51 |
| 104 | 36.20 | B 68% | 0.53 | 0.80 | 0.52 | 0.62 |
| 105 | 36.79 | B 61% | 0.60 | 0.62 | 0.55 | 0.59 |
| 106 | 37.20 | B 61% | 0.28 | 0.64 | 0.65 | 0.52 |
| 107 | 37.33 | B 58% | 0.39 | 0.90 | 0.31 | 0.53 |
| 108 | 38.15 | B 59% | 0.60 | 0.97 | 0.28 | 0.62 |

Over the whole mesh, with the branches numbered by frequency at each wave vector:

| Branch | Range (THz) | Mean γ | Its standard deviation | Heat capacity at 300 K (k) | Mostly |
| --- | --- | --- | --- | --- | --- |
| 1 | 0.70 to 1.88 | 3.68 | 2.20 | 0.997 | Sn 90% |
| 2 | 0.88 to 2.90 | 1.59 | 0.40 | 0.985 | Sn 51% |
| 3 | 1.16 to 3.14 | 1.72 | 0.47 | 0.983 | Sr 49% |
| 4 | 1.55 to 3.30 | 1.62 | 0.50 | 0.980 | Sr 52% |
| 5 | 2.96 to 3.61 | 1.80 | 0.29 | 0.977 | Sr 65% |
| 6 | 3.11 to 3.82 | 1.89 | 0.32 | 0.973 | Sr 70% |
| 7 | 3.43 to 4.01 | 2.04 | 0.39 | 0.970 | Sr 75% |
| 8 | 3.60 to 4.29 | 2.15 | 0.25 | 0.966 | Sr 79% |
| 9 | 3.83 to 4.41 | 2.11 | 0.23 | 0.964 | Sr 79% |
| 10 | 3.98 to 5.42 | 1.47 | 0.49 | 0.954 | O 56% |
| 11 | 4.59 to 5.74 | 1.21 | 0.43 | 0.944 | O 69% |
| 12 | 5.10 to 5.88 | 1.06 | 0.23 | 0.937 | O 77% |
| 13 | 5.19 to 6.35 | 1.01 | 0.16 | 0.931 | O 79% |
| 14 | 5.51 to 6.69 | 1.01 | 0.22 | 0.923 | O 78% |
| 15 | 5.89 to 6.80 | 0.87 | 0.15 | 0.915 | O 83% |
| 16 | 6.32 to 7.08 | 0.89 | 0.13 | 0.908 | O 85% |
| 17 | 6.77 to 7.55 | 0.82 | 0.13 | 0.899 | O 85% |
| 18 | 7.07 to 7.76 | 0.81 | 0.14 | 0.890 | O 86% |
| 19 | 7.42 to 8.23 | 0.91 | 0.14 | 0.881 | O 86% |
| 20 | 7.58 to 8.56 | 0.91 | 0.14 | 0.871 | O 85% |
| 21 | 7.87 to 9.00 | 0.93 | 0.12 | 0.861 | O 83% |
| 22 | 8.26 to 9.29 | 0.90 | 0.11 | 0.849 | O 83% |
| 23 | 8.68 to 9.65 | 0.86 | 0.13 | 0.838 | O 84% |
| 24 | 9.05 to 10.10 | 0.83 | 0.14 | 0.827 | O 85% |
| 25 | 9.35 to 10.28 | 0.82 | 0.11 | 0.817 | O 85% |
| 26 | 9.71 to 10.70 | 0.80 | 0.11 | 0.805 | O 85% |
| 27 | 10.07 to 11.07 | 0.76 | 0.11 | 0.793 | O 85% |
| 28 | 10.36 to 11.38 | 0.77 | 0.11 | 0.783 | O 85% |
| 29 | 10.61 to 11.57 | 0.80 | 0.12 | 0.773 | O 83% |
| 30 | 10.79 to 11.85 | 0.82 | 0.11 | 0.763 | O 84% |
| 31 | 11.37 to 12.23 | 0.82 | 0.10 | 0.750 | O 85% |
| 32 | 11.77 to 12.53 | 0.82 | 0.09 | 0.738 | O 85% |
| 33 | 11.85 to 12.93 | 0.81 | 0.11 | 0.727 | O 84% |
| 34 | 12.10 to 13.42 | 0.76 | 0.12 | 0.716 | O 84% |
| 35 | 12.52 to 13.90 | 0.79 | 0.11 | 0.703 | O 83% |
| 36 | 12.70 to 14.04 | 0.78 | 0.10 | 0.689 | O 82% |
| 37 | 13.08 to 14.48 | 0.71 | 0.09 | 0.672 | O 82% |
| 38 | 13.65 to 14.74 | 0.71 | 0.08 | 0.656 | O 83% |
| 39 | 14.09 to 15.15 | 0.71 | 0.07 | 0.644 | O 83% |
| 40 | 14.39 to 15.32 | 0.69 | 0.07 | 0.632 | O 83% |
| 41 | 14.74 to 15.48 | 0.70 | 0.07 | 0.623 | O 82% |
| 42 | 15.14 to 16.11 | 0.71 | 0.07 | 0.613 | O 81% |
| 43 | 15.56 to 16.46 | 0.70 | 0.08 | 0.596 | O 78% |
| 44 | 15.88 to 16.56 | 0.75 | 0.09 | 0.587 | O 81% |
| 45 | 16.11 to 16.94 | 0.74 | 0.11 | 0.575 | O 78% |
| 46 | 16.48 to 17.43 | 0.57 | 0.11 | 0.560 | O 73% |
| 47 | 16.89 to 17.70 | 0.56 | 0.08 | 0.549 | O 75% |
| 48 | 17.01 to 18.01 | 0.59 | 0.08 | 0.539 | O 73% |
| 49 | 17.35 to 18.26 | 0.59 | 0.10 | 0.527 | O 71% |
| 50 | 17.77 to 18.54 | 0.62 | 0.10 | 0.516 | O 71% |
| 51 | 18.04 to 18.77 | 0.61 | 0.07 | 0.508 | O 70% |
| 52 | 18.23 to 18.95 | 0.63 | 0.07 | 0.501 | O 72% |
| 53 | 18.46 to 19.28 | 0.65 | 0.07 | 0.493 | O 71% |
| 54 | 18.73 to 19.54 | 0.68 | 0.07 | 0.484 | O 68% |
| 55 | 18.90 to 19.92 | 0.71 | 0.07 | 0.473 | O 65% |
| 56 | 19.22 to 20.33 | 0.71 | 0.12 | 0.461 | O 62% |
| 57 | 19.74 to 20.64 | 0.73 | 0.12 | 0.450 | O 62% |
| 58 | 19.86 to 20.83 | 0.79 | 0.12 | 0.439 | O 59% |
| 59 | 20.16 to 20.98 | 0.84 | 0.18 | 0.431 | O 60% |
| 60 | 20.25 to 21.24 | 0.98 | 0.13 | 0.422 | O 54% |
| 61 | 21.09 to 21.50 | 1.01 | 0.17 | 0.412 | O 58% |
| 62 | 21.26 to 22.00 | 1.02 | 0.17 | 0.405 | O 58% |
| 63 | 21.50 to 22.21 | 1.08 | 0.15 | 0.395 | O 60% |
| 64 | 21.71 to 22.56 | 1.06 | 0.16 | 0.386 | O 60% |
| 65 | 22.07 to 22.96 | 1.02 | 0.15 | 0.375 | O 64% |
| 66 | 22.43 to 23.28 | 1.04 | 0.15 | 0.360 | O 63% |
| 67 | 22.88 to 23.73 | 1.13 | 0.10 | 0.350 | O 64% |
| 68 | 23.19 to 24.01 | 1.07 | 0.10 | 0.343 | O 67% |
| 69 | 23.56 to 24.22 | 1.00 | 0.08 | 0.334 | O 68% |
| 70 | 23.76 to 24.42 | 0.99 | 0.08 | 0.327 | O 68% |
| 71 | 24.13 to 24.66 | 1.02 | 0.13 | 0.319 | O 69% |
| 72 | 24.41 to 24.99 | 1.03 | 0.10 | 0.312 | O 74% |
| 73 | 24.69 to 25.39 | 0.99 | 0.08 | 0.306 | O 80% |
| 74 | 24.91 to 25.59 | 1.02 | 0.07 | 0.297 | O 72% |
| 75 | 25.18 to 26.17 | 1.04 | 0.11 | 0.288 | O 65% |
| 76 | 25.81 to 26.30 | 1.03 | 0.09 | 0.277 | O 57% |
| 77 | 26.17 to 26.76 | 0.99 | 0.08 | 0.267 | O 54% |
| 78 | 26.54 to 27.45 | 0.89 | 0.07 | 0.259 | O 55% |
| 79 | 26.76 to 27.74 | 0.88 | 0.07 | 0.249 | O 51% |
| 80 | 27.07 to 27.96 | 0.85 | 0.07 | 0.241 | O 51% |
| 81 | 27.32 to 28.40 | 0.83 | 0.07 | 0.233 | B 51% |
| 82 | 27.80 to 28.97 | 0.82 | 0.06 | 0.225 | B 55% |
| 83 | 28.40 to 29.34 | 0.81 | 0.05 | 0.215 | B 55% |
| 84 | 28.80 to 29.69 | 0.80 | 0.06 | 0.207 | B 62% |
| 85 | 29.31 to 30.32 | 0.88 | 0.08 | 0.195 | B 68% |
| 86 | 30.00 to 30.56 | 0.92 | 0.11 | 0.188 | B 66% |
| 87 | 30.30 to 30.98 | 0.84 | 0.09 | 0.182 | B 68% |
| 88 | 30.66 to 31.28 | 0.86 | 0.06 | 0.176 | B 66% |
| 89 | 31.04 to 31.63 | 0.81 | 0.05 | 0.170 | B 67% |
| 90 | 31.41 to 32.02 | 0.81 | 0.07 | 0.164 | B 68% |
| 91 | 31.70 to 32.45 | 0.78 | 0.08 | 0.159 | B 69% |
| 92 | 31.93 to 32.80 | 0.77 | 0.07 | 0.154 | B 67% |
| 93 | 32.22 to 33.05 | 0.74 | 0.07 | 0.149 | B 64% |
| 94 | 32.46 to 33.38 | 0.70 | 0.06 | 0.144 | B 67% |
| 95 | 32.71 to 33.65 | 0.67 | 0.05 | 0.140 | B 64% |
| 96 | 33.17 to 34.00 | 0.65 | 0.05 | 0.135 | B 66% |
| 97 | 33.71 to 34.47 | 0.61 | 0.04 | 0.130 | B 64% |
| 98 | 33.96 to 34.75 | 0.59 | 0.04 | 0.125 | B 68% |
| 99 | 34.27 to 35.16 | 0.58 | 0.06 | 0.121 | B 67% |
| 100 | 34.55 to 35.46 | 0.58 | 0.06 | 0.116 | B 66% |
| 101 | 34.98 to 35.86 | 0.58 | 0.07 | 0.112 | B 68% |
| 102 | 35.43 to 36.15 | 0.57 | 0.06 | 0.107 | B 69% |
| 103 | 35.84 to 36.58 | 0.63 | 0.07 | 0.103 | B 62% |
| 104 | 36.12 to 37.00 | 0.60 | 0.05 | 0.099 | B 59% |
| 105 | 36.75 to 37.40 | 0.60 | 0.05 | 0.095 | B 59% |
| 106 | 37.14 to 37.80 | 0.55 | 0.06 | 0.090 | B 60% |
| 107 | 37.37 to 39.34 | 0.57 | 0.04 | 0.084 | B 60% |
| 108 | 37.96 to 41.34 | 0.54 | 0.04 | 0.075 | B 64% |

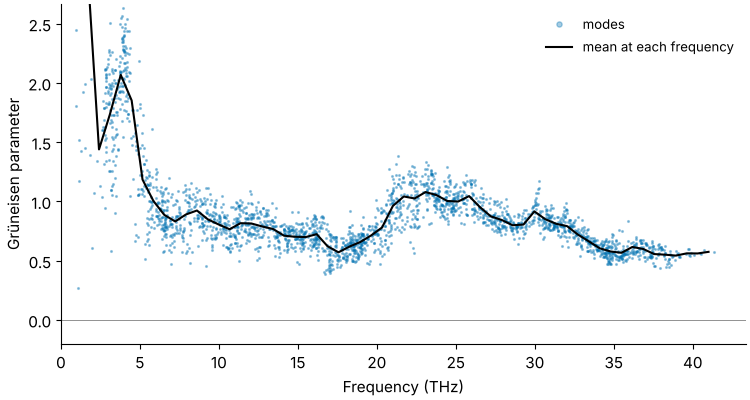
The volume Grüneisen parameters of 2,500 modes of F1 picked at random from the mesh, of which 18 lie outside the plot. A positive one softens as the crystal swells. Modes with a negative one hold 0.1% of the heat capacity at 300 K.

### Expansion to first order

Warming at a fixed cell builds up a thermal pressure, positive in compression, whose slope with temperature is Σ c·γᵢ/V over the modes, where c is a mode's heat capacity. Letting the cell yield turns that into α = S·Σ c·γ/V. At 300 K, Cv = 1.5229 k per atom and V = 8.355 Å³ per atom, so Cv/V = 2.5166 MPa/K.

| Direction | γ, weighted by heat capacity | Thermal pressure's slope (MPa/K) | α (10⁻⁶/K) |
| --- | --- | --- | --- |
| xx | 0.932 | 2.344 | 4.12 |
| yy | 0.842 | 2.118 | 2.93 |
| zz | 1.345 | 3.384 | 8.50 |
| yz | −0.146 | −0.367 | −2.01 |
| xz | −0.072 | −0.182 | −3.06 |
| xy | 0.111 | 0.280 | −0.05 |

The first three add up to a volume coefficient of 15.6×10⁻⁶/K, and the shears are engineering strains. The tensor's principal values are 2.7, 3.8, 9.1×10⁻⁶/K. Zero-point motion alone swells the static cell by 1.07% in volume. The heat capacity at constant pressure adds T·V·α·C·α, which is 0.0083 k per atom at 300 K.

| T (K) | γ = αBV/Cv | α along a (10⁻⁶/K) | along b | along c | α volume | Volume over the static one (%) | Cp (J/(K mol of atoms)) |
| --- | --- | --- | --- | --- | --- | --- | --- |
| 30 | 2.084 | −0.65 | 0.16 | 1.15 | 1.12 | 1.074 | 0.456 |
| 40 | 1.940 | −0.52 | 0.34 | 1.53 | 1.94 | 1.076 | 0.847 |
| 50 | 1.836 | −0.31 | 0.50 | 1.88 | 2.78 | 1.078 | 1.286 |
| 75 | 1.629 | 0.26 | 0.81 | 2.62 | 4.70 | 1.088 | 2.447 |
| 100 | 1.472 | 0.78 | 1.05 | 3.22 | 6.29 | 1.101 | 3.629 |
| 125 | 1.356 | 1.26 | 1.28 | 3.74 | 7.70 | 1.119 | 4.821 |
| 150 | 1.269 | 1.72 | 1.51 | 4.22 | 8.99 | 1.140 | 6.022 |
| 200 | 1.154 | 2.59 | 1.98 | 5.11 | 11.41 | 1.191 | 8.408 |
| 250 | 1.086 | 3.40 | 2.46 | 5.89 | 13.61 | 1.254 | 10.677 |
| 300 | 1.042 | 4.12 | 2.93 | 6.57 | 15.56 | 1.327 | 12.732 |
| 350 | 1.012 | 4.74 | 3.37 | 7.14 | 17.22 | 1.409 | 14.526 |
| 400 | 0.991 | 5.24 | 3.76 | 7.60 | 18.61 | 1.498 | 16.056 |
| 450 | 0.975 | 5.66 | 4.09 | 7.99 | 19.76 | 1.594 | 17.346 |
| 500 | 0.963 | 6.00 | 4.38 | 8.30 | 20.71 | 1.696 | 18.428 |
| 600 | 0.947 | 6.52 | 4.82 | 8.77 | 22.15 | 1.910 | 20.099 |
| 700 | 0.937 | 6.87 | 5.15 | 9.10 | 23.15 | 2.137 | 21.295 |
| 800 | 0.930 | 7.12 | 5.38 | 9.33 | 23.86 | 2.372 | 22.175 |
| 900 | 0.925 | 7.30 | 5.55 | 9.49 | 24.38 | 2.614 | 22.840 |
| 1000 | 0.921 | 7.44 | 5.69 | 9.62 | 24.77 | 2.860 | 23.357 |

Under 30 K the mesh is too coarse for the few modes that count.

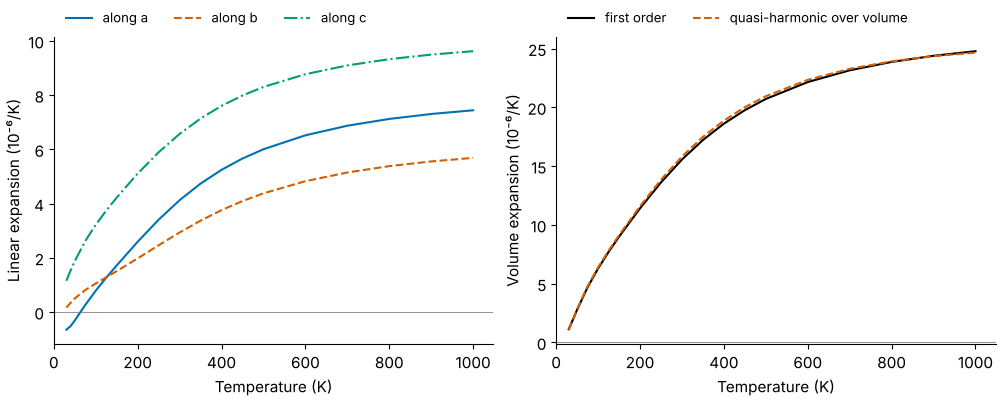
The coefficients of thermal expansion of F1, along the conventional cell's axes to first order (left) and of its volume (right). The quasi-harmonic curve ends where its least free energy leaves the volumes in the fit, or at 1,000 K.

### The quasi-harmonic approximation over volume

At each of these volumes the cell's shape and the atoms were relaxed in the static potential, and the phonons were calculated again. Energies are in meV per atom, the static one being measured from the static minimum.

| Change (%) | Volume (Å³/atom) | Static energy | Static pressure (GPa) | Lowest mode (THz) | Mean (THz) | Phonons' free energy at 0 K | 300 K | 600 K | 900 K | In the fit |
| --- | --- | --- | --- | --- | --- | --- | --- | --- | --- | --- |
| −3.5 | 8.063 | 5.75 | 6.518 | 0.78 | 20.119 | 124.81 | 112.00 | 63.08 | −16.47 | yes |
| −2.0 | 8.188 | 1.83 | 3.566 | 0.74 | 19.876 | 123.30 | 110.08 | 60.29 | −20.29 | yes |
| −1.0 | 8.272 | 0.45 | 1.733 | 0.71 | 19.719 | 122.32 | 108.85 | 58.50 | −22.74 | yes |
| 0.0 | 8.355 | 0.00 | 0.000 | 0.71 | 19.565 | 121.37 | 107.68 | 56.81 | −25.05 | yes |
| 1.0 | 8.439 | 0.43 | −1.639 | 0.70 | 19.414 | 120.43 | 106.51 | 55.12 | −27.37 | yes |
| 2.0 | 8.522 | 1.69 | −3.191 | 0.69 | 19.266 | 119.51 | 105.37 | 53.48 | −29.62 | yes |
| 3.5 | 8.648 | 5.04 | −5.312 | 0.71 | 19.048 | 118.17 | 103.69 | 51.04 | −32.96 | yes |
| 5.0 | 8.773 | 9.98 | −7.281 | 0.73 | 18.840 | 116.88 | 102.20 | 48.93 | −35.84 | yes |
| 7.0 | 8.940 | 18.83 | −9.654 | 0.73 | 18.568 | 115.19 | 100.13 | 45.93 | −39.95 | yes |
| 9.5 | 9.149 | 33.15 | −12.246 | 0.57 | 18.231 | 113.10 | 97.25 | 41.52 | −46.12 | no |

Modes that are imaginary or under 0.1 THz are left out of the sums, and take their entropy with them. So the fit uses the longest run of volumes round the static one in which a real lowest mode keeps a third of its frequency, the share that is left out changes by under 0.05%, the cell relaxed, and the results lie on smooth curves.

The static energy is fitted by a third-order Birch–Murnaghan curve, which gives the calculated pressures within 0.02 GPa, and the phonons' free energy by a parabola, which misses it at 300 K by at most 0.050 meV per atom. Their sum F is least at the equilibrium volume. There B = V·∂²F/∂V², α = (∂s/∂V)/B with s the entropy, and Cp = Cv + T·V·B·α².

| T (K) | Volume (Å³/atom) | B (GPa) | α volume (10⁻⁶/K) | The same to first order | Cp (J/(K mol of atoms)) |
| --- | --- | --- | --- | --- | --- |
| 0 | 8.4461 | 163.0 | 0.0 | 0.0 | 0.000 |
| 50 | 8.4463 | 163.2 | 2.8 | 2.8 | 1.326 |
| 75 | 8.4472 | 163.3 | 4.8 | 4.7 | 2.495 |
| 100 | 8.4485 | 163.4 | 6.4 | 6.3 | 3.684 |
| 125 | 8.4498 | 163.4 | 7.8 | 7.7 | 4.884 |
| 150 | 8.4518 | 163.5 | 9.1 | 9.0 | 6.094 |
| 200 | 8.4562 | 163.5 | 11.6 | 11.4 | 8.499 |
| 250 | 8.4614 | 163.5 | 13.8 | 13.6 | 10.784 |
| 300 | 8.4678 | 163.3 | 15.8 | 15.6 | 12.849 |
| 350 | 8.4748 | 163.2 | 17.5 | 17.2 | 14.646 |
| 400 | 8.4825 | 162.9 | 18.9 | 18.6 | 16.176 |
| 450 | 8.4908 | 162.7 | 20.0 | 19.8 | 17.462 |
| 500 | 8.4994 | 162.4 | 20.9 | 20.7 | 18.538 |
| 600 | 8.5180 | 161.8 | 22.3 | 22.1 | 20.195 |
| 700 | 8.5373 | 161.2 | 23.3 | 23.1 | 21.376 |
| 800 | 8.5575 | 160.5 | 23.9 | 23.9 | 22.238 |
| 900 | 8.5783 | 159.9 | 24.3 | 24.4 | 22.886 |
| 1000 | 8.5994 | 159.2 | 24.7 | 24.8 | 23.386 |

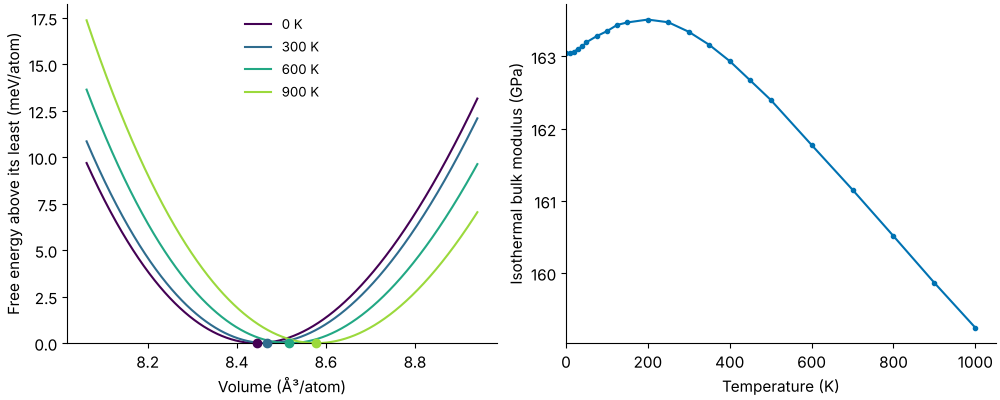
The fitted quasi-harmonic free energy of F1 against volume, each curve measured from its own lowest value, with a dot on each minimum that lies inside the range (left). The bulk modulus is the curvature at the minimum (right).

### Error bars

The first-order calculation was repeated with a supercell of 1764 atoms, a mesh of 6×6×4 and strains of ±1.0%. Its lowest mode is 0.86 THz. At 300 K the two runs give the following.

| Run | α along a (10⁻⁶/K) | along b | along c | α volume | γ = αBV/Cv | Static B (GPa) | Cp (J/(K mol of atoms)) | Entropy (J/(K mol of atoms)) |
| --- | --- | --- | --- | --- | --- | --- | --- | --- |
| Main | 4.12 | 2.93 | 6.57 | 15.56 | 1.04 | 168.53 | 12.73 | 10.42 |
| Repeated | 4.86 | 2.79 | 5.20 | 14.53 | 0.97 | 168.28 | 12.72 | 10.42 |

The fit over volume was repeated without an outer volume.

| Fit | B (GPa) | α volume (10⁻⁶/K) |
| --- | --- | --- |
| All volumes | 163.34 | 15.81 |
| Without the smallest | 163.28 | 15.75 |
| Without the largest | 164.08 | 15.61 |

The potential was tested against r²SCAN+rVV10 in a cell of 36 atoms of F1, at rest and with every atom moved at random by about 0.06 Å along each axis, one way and then the opposite way. The part of the forces that changes sign is harmonic, and the part that keeps its sign is anharmonic.

| Part | DFT's rms force (eV/Å) | The potential's over DFT's, by least squares | Rms miss |
| --- | --- | --- | --- |
| Harmonic | 1.7409 | 1.04 | 5% |
| Anharmonic | 0.4388 | 1.03 | 4% |

Scaling each set of constants to match DFT gives a further row. The expansion goes as the cubic constants over the square of the harmonic ones, γ as their plain ratio, B as the harmonic ones, and the entropy as −1.5R times their logarithm.

| Value | Source | Arithmetic | Change |
| --- | --- | --- | --- |
| Volume expansion, first order (10⁻⁶/K) | supercell, mesh and strain | 14.53 − 15.56 | −1.03 |
| Volume expansion, first order (10⁻⁶/K) | the two theories | 15.81 − 15.56 | 0.25 |
| Volume expansion, first order (10⁻⁶/K) | the potential against DFT | 15.56 × (1.04²/1.03 − 1) | 0.78 |
| Volume expansion, quasi-harmonic over volume (10⁻⁶/K) | the two theories | 15.56 − 15.81 | −0.25 |
| Volume expansion, quasi-harmonic over volume (10⁻⁶/K) | the fit's range | 15.61 − 15.81 | −0.20 |
| Volume expansion, quasi-harmonic over volume (10⁻⁶/K) | the potential against DFT | 15.81 × (1.04²/1.03 − 1) | 0.79 |
| Grüneisen parameter, αBV/Cv | supercell, mesh and strain | 0.97 − 1.04 | −0.07 |
| Grüneisen parameter, αBV/Cv | the two theories | 0.25 × 0.0670, which is BV/Cv in 10⁶ K | 0.02 |
| Grüneisen parameter, αBV/Cv | the potential against DFT | 1.04 × (1.04/1.03 − 1) | 0.01 |
| Cp (J/(K mol of atoms)) | supercell, mesh and strain | 12.72 − 12.73 | −0.01 |
| Cp (J/(K mol of atoms)) | the expansion's bar | 2 × 1.32/15.56 × 0.07, which is Cp − Cv | 0.01 |
| Vibrational entropy (J/(K mol of atoms)) | supercell, mesh and strain | 10.42 − 10.42 | 0.00 |
| Vibrational entropy (J/(K mol of atoms)) | the potential against DFT | 1.5R × ln 1.04 | 0.49 |
| Static bulk modulus (GPa) | supercell, mesh and strain | 168.28 − 168.53 | −0.25 |
| Static bulk modulus (GPa) | the potential against DFT | 168.53 × (1/1.04 − 1) | −6.48 |
| Bulk modulus, quasi-harmonic over volume (GPa) | the fit's range | 164.08 − 163.34 | 0.74 |
| Bulk modulus, quasi-harmonic over volume (GPa) | the potential against DFT | 163.34 × (1/1.04 − 1) | −6.28 |

A value's bar is the root of the sum of the squares of its changes, and at least one in the last place that is printed.

## The polymorph's values

| At 300 K | Value | Error bar | The bar covers |
| --- | --- | --- | --- |
| Volume expansion, first order (10⁻⁶/K) | 15.6 | ±1.3 | supercell, mesh and strain; the two theories; the potential against DFT |
| Volume expansion, quasi-harmonic over volume (10⁻⁶/K) | 15.8 | ±0.9 | the two theories; the fit's range; the potential against DFT |
| Grüneisen parameter, αBV/Cv | 1.04 | ±0.07 | supercell, mesh and strain; the two theories; the potential against DFT |
| Cp (J/(K mol of atoms)) | 12.73 | ±0.01 | supercell, mesh and strain; the expansion's bar |
| Vibrational entropy (J/(K mol of atoms)) | 10.42 | ±0.49 | supercell, mesh and strain; the potential against DFT |
| Static bulk modulus (GPa) | 168.5 | ±6.5 | supercell, mesh and strain; the potential against DFT |
| Bulk modulus, quasi-harmonic over volume (GPa) | 163.3 | ±6.3 | the fit's range; the potential against DFT |
| Cp (J/(g K)) | 0.603 | ±0.001 | supercell, mesh and strain; the expansion's bar |
| Debye temperature of the hot limit, from the mean square frequency (K) | 1374 | not calculated | nothing |

The linear expansion of F1 at 300 K, to first order and in 10⁻⁶/K, is:

| Run | Along a | Along b | Along c | Least principal value | Middle | Greatest |
| --- | --- | --- | --- | --- | --- | --- |
| Main | 4.1 | 2.9 | 6.6 | 2.7 | 3.8 | 9.1 |
| Repeated with other settings | 4.9 | 2.8 | 5.2 | 2.5 | 4.1 | 7.9 |

As a test, six supercells were drawn from the harmonic phonons' own distribution of displacements, with zero-point motion. This is the rms force that the harmonic constants miss in them, as a share of the whole, at the first of 100, 300 and 600 K where it passes 40%. The test's supercell is smaller than the phonons', and has harmonic constants of its own. A large share need not shift an element's mean frequency much.

| T (K) | All atoms of F1 | B | O | Sr | Sn |
| --- | --- | --- | --- | --- | --- |
| 300 | 22% | 22% | 21% | 21% | 53% |

No bar covers anharmonicity beyond the quasi-harmonic level or the functional's error. The test against DFT enters only as overall ratios of the forces in a fixed cell, and strains nothing, so the potential's error can be far over these bars, most of all in the bulk modulus. For Sn in F1 53% of the rms force isn't harmonic at 300 K, so that element's motion is rough from there. No separate long-range electric term is added to the phonons, so the splitting of longitudinal from transverse optical modes is missing at Γ and rough near it. Values above room temperature assume that the phase survives.
